# Local structure and the atoms' vibrations: Cs3ReS3F, polymorph S3

The nominal charges in Cs3ReS3F are Cs +1, Re +4, S -2 and F -1.

The phonons here are calculated in the learned interatomic potential that was used for the structure search.

Total scattering and X-ray absorption fine structure see distances between atoms, blurred by vibration. Neighbours tend to move together, so the blur is less than their separate motions would give. For two atoms joined by the unit vector d, the mean square relative displacement is σ² = d·U₁·d + d·U₂·d − 2⟨(d·u₁)(d·u₂)⟩, where U is an atom's own mean square displacement and the last term is summed over all the phonons with their phases.

## Polymorph S3

The phonons are the learned potential's, from a supercell of 1488 atoms and a mesh of 10×10×10 wave vectors. Distances are those of its static structure, with no thermal expansion.

### Near contacts

Each row is a set of contacts that symmetry makes equal, in the first shell of its two elements. Two elements are listed if their shortest distance is within 1.25 times the larger of their nearest-neighbour distances. A shell ends at the widest gap in their distances that begins within 1.35 times the shortest. σ² is in Å². The last column is the share of the two atoms' separate motion at 300 K that their moving together removes.

| Pair | Length (Å) | In the primitive cell | σ² at 20 K | σ² at 100 K | σ² at 200 K | σ² at 300 K | σ² at 450 K | σ² at 600 K | Correlation |
| --- | --- | --- | --- | --- | --- | --- | --- | --- | --- |
| Cs–F | 2.862 | 2 | 0.0057 | 0.0075 | 0.0118 | 0.0167 | 0.0244 | 0.0322 | 58% |
| Cs–F | 2.873 | 2 | 0.0060 | 0.0080 | 0.0128 | 0.0182 | 0.0266 | 0.0351 | 55% |
| Cs–F | 2.931 | 2 | 0.0067 | 0.0094 | 0.0155 | 0.0223 | 0.0328 | 0.0434 | 49% |
| Cs–F | 2.995 | 2 | 0.0080 | 0.0128 | 0.0222 | 0.0323 | 0.0478 | 0.0634 | 36% |
| Cs–F | 3.031 | 2 | 0.0080 | 0.0125 | 0.0217 | 0.0315 | 0.0466 | 0.0619 | 36% |
| Cs–F | 3.112 | 2 | 0.0093 | 0.0166 | 0.0298 | 0.0436 | 0.0648 | 0.0861 | 19% |
| Cs–S | 3.440 | 2 | 0.0048 | 0.0073 | 0.0126 | 0.0182 | 0.0269 | 0.0357 | 58% |
| Cs–S | 3.462 | 2 | 0.0049 | 0.0079 | 0.0137 | 0.0198 | 0.0293 | 0.0389 | 51% |
| Cs–S | 3.467 | 2 | 0.0050 | 0.0085 | 0.0149 | 0.0217 | 0.0322 | 0.0427 | 54% |
| Cs–S | 3.481 | 2 | 0.0043 | 0.0074 | 0.0129 | 0.0187 | 0.0277 | 0.0367 | 46% |
| Cs–S | 3.510 | 2 | 0.0054 | 0.0093 | 0.0164 | 0.0240 | 0.0355 | 0.0472 | 47% |
| Cs–S | 3.510 | 2 | 0.0056 | 0.0104 | 0.0188 | 0.0276 | 0.0410 | 0.0545 | 58% |
| Cs–S | 3.526 | 2 | 0.0050 | 0.0095 | 0.0172 | 0.0252 | 0.0373 | 0.0496 | 47% |
| Cs–S | 3.625 | 2 | 0.0068 | 0.0141 | 0.0260 | 0.0383 | 0.0571 | 0.0759 | 36% |
| Cs–S | 3.630 | 2 | 0.0046 | 0.0100 | 0.0182 | 0.0267 | 0.0397 | 0.0527 | 25% |
| Cs–S | 3.631 | 2 | 0.0053 | 0.0090 | 0.0159 | 0.0232 | 0.0344 | 0.0457 | 43% |
| Cs–S | 3.661 | 2 | 0.0052 | 0.0116 | 0.0215 | 0.0317 | 0.0471 | 0.0626 | 24% |
| Cs–S | 3.673 | 2 | 0.0063 | 0.0129 | 0.0236 | 0.0347 | 0.0517 | 0.0687 | 42% |
| Cs–S | 3.728 | 2 | 0.0071 | 0.0157 | 0.0292 | 0.0432 | 0.0644 | 0.0856 | 22% |
| Cs–S | 3.729 | 2 | 0.0067 | 0.0142 | 0.0263 | 0.0388 | 0.0577 | 0.0768 | 27% |
| Cs–S | 3.758 | 2 | 0.0062 | 0.0122 | 0.0222 | 0.0326 | 0.0485 | 0.0645 | 27% |
| Cs–S | 3.825 | 2 | 0.0062 | 0.0162 | 0.0306 | 0.0453 | 0.0675 | 0.0898 | 10% |
| Cs–S | 3.911 | 2 | 0.0077 | 0.0202 | 0.0384 | 0.0571 | 0.0852 | 0.1133 | 12% |
| Cs–S | 4.351 | 2 | 0.0107 | 0.0313 | 0.0604 | 0.0899 | 0.1344 | 0.1790 | −6% |
| Cs–S | 4.632 | 2 | 0.0119 | 0.0365 | 0.0707 | 0.1054 | 0.1577 | 0.2100 | −18% |
| Re–S | 2.197 | 2 | 0.0014 | 0.0014 | 0.0016 | 0.0018 | 0.0024 | 0.0030 | 94% |
| Re–S | 2.200 | 2 | 0.0014 | 0.0014 | 0.0016 | 0.0019 | 0.0024 | 0.0030 | 93% |
| Re–S | 2.207 | 2 | 0.0014 | 0.0014 | 0.0016 | 0.0019 | 0.0025 | 0.0031 | 93% |
| Re–Re | 2.347 | 1 | 0.0007 | 0.0008 | 0.0010 | 0.0014 | 0.0020 | 0.0026 | 94% |

Where a shell is narrow, a measurement sees its thermal σ² and the static variance of its lengths added together. By kind, and split at any gap of over 0.2 Å, these are:

| Pair | Contacts in the primitive cell | Mean length (Å) | Static variance (Å²) | Thermal σ² at 20 K (Å²) | At 300 K | Range of lengths (Å) | Range of σ² at 300 K |
| --- | --- | --- | --- | --- | --- | --- | --- |
| Cs–F | 12 | 2.967 | 0.0078 | 0.0073 | 0.0274 | 2.862 to 3.112 | 0.0167 to 0.0436 |
| Cs–S from 3.44 Å | 34 | 3.622 | 0.0181 | 0.0057 | 0.0310 | 3.440 to 3.911 | 0.0182 to 0.0571 |
| Cs–S from 4.35 Å | 2 | 4.351 | 0.0000 | 0.0107 | 0.0899 | 4.351 to 4.351 | 0.0899 to 0.0899 |
| Cs–S from 4.63 Å | 2 | 4.632 | 0.0000 | 0.0119 | 0.1054 | 4.632 to 4.632 | 0.1054 to 0.1054 |
| Re–S | 6 | 2.201 | 0.0000 | 0.0014 | 0.0019 | 2.197 to 2.207 | 0.0018 to 0.0019 |
| Re–Re | 1 | 2.347 | 0.0000 | 0.0007 | 0.0014 | 2.347 to 2.347 | 0.0014 to 0.0014 |

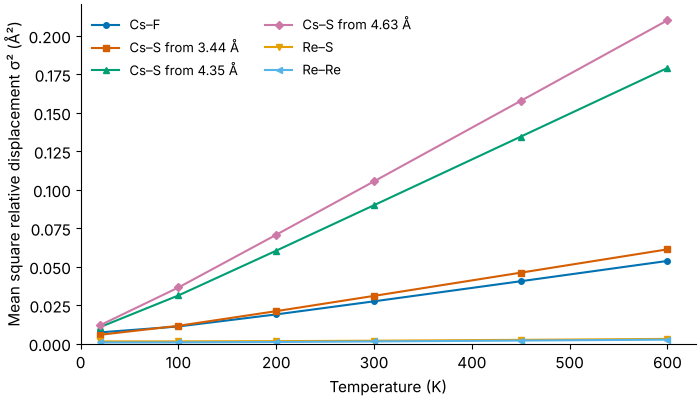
The mean σ² of each kind of near contact in S3. A stiff bond has a small value that rises slowly.

### Pair distribution

Every pair within 13.5 Å adds a Gaussian of variance σ² at its distance. With ρᵢⱼ(r) the pairs of two elements per Å and per atom, each counted from both of its atoms, ρ the atoms per Å³ and w an element's weight, G(r) = Σ wᵢ·wⱼ·ρᵢⱼ(r)/(⟨w⟩²·r) − 4πr·ρ. Here ρ = 1/29.620. For X-rays w is taken as the atomic number, and for neutrons it is the natural element's scattering length in pymatgen's table. At 300 K, in 1/Å²:

| r (Å) | X-rays | neutrons |
| --- | --- | --- |
| 1.20 | −0.51 | −0.51 |
| 1.30 | −0.55 | −0.55 |
| 1.40 | −0.59 | −0.59 |
| 1.50 | −0.64 | −0.64 |
| 1.60 | −0.68 | −0.68 |
| 1.70 | −0.72 | −0.72 |
| 1.80 | −0.76 | −0.76 |
| 1.90 | −0.81 | −0.81 |
| 2.00 | −0.85 | −0.85 |
| 2.10 | −0.70 | −0.66 |
| 2.20 | 1.79 | 2.41 |
| 2.30 | 0.29 | 0.17 |
| 2.40 | −0.19 | −0.32 |
| 2.50 | −1.05 | −1.03 |
| 2.60 | −1.05 | −0.93 |
| 2.70 | −0.99 | −0.60 |
| 2.80 | −0.87 | −0.08 |
| 2.90 | −0.82 | 0.20 |
| 3.00 | −0.90 | 0.00 |
| 3.10 | −1.02 | −0.40 |
| 3.20 | −1.01 | −0.64 |
| 3.30 | −0.74 | −0.53 |
| 3.40 | −0.21 | −0.07 |
| 3.50 | 0.64 | 0.80 |
| 3.60 | 1.38 | 1.55 |
| 3.70 | 1.31 | 1.25 |
| 3.80 | 1.19 | 0.77 |
| 3.90 | 1.37 | 0.62 |
| 4.00 | 1.48 | 0.57 |
| 4.10 | 1.21 | 0.34 |
| 4.20 | 0.76 | 0.04 |
| 4.30 | 0.32 | −0.23 |
| 4.40 | −0.09 | −0.50 |
| 4.50 | −0.43 | −0.74 |
| 4.60 | −0.71 | −0.95 |
| 4.70 | −0.91 | −1.07 |
| 4.80 | −0.97 | −1.01 |
| 4.90 | −0.88 | −0.71 |
| 5.00 | −0.65 | −0.27 |
| 5.10 | −0.28 | 0.09 |
| 5.20 | 0.18 | 0.26 |
| 5.30 | 0.51 | 0.22 |
| 5.40 | 0.55 | 0.06 |
| 5.50 | 0.52 | −0.04 |
| 5.60 | 0.53 | −0.03 |
| 5.70 | 0.49 | 0.05 |
| 5.80 | 0.34 | 0.19 |
| 5.90 | 0.20 | 0.38 |
| 6.00 | 0.12 | 0.56 |
| 6.10 | 0.02 | 0.66 |
| 6.20 | −0.16 | 0.65 |
| 6.30 | −0.37 | 0.49 |
| 6.40 | −0.58 | 0.19 |
| 6.50 | −0.76 | −0.16 |
| 6.60 | −0.87 | −0.39 |
| 6.70 | −0.85 | −0.42 |
| 6.80 | −0.65 | −0.27 |
| 6.90 | −0.32 | −0.07 |
| 7.00 | 0.01 | 0.04 |
| 7.10 | 0.11 | −0.08 |
| 7.20 | −0.10 | −0.39 |
| 7.30 | −0.34 | −0.67 |
| 7.40 | −0.37 | −0.74 |
| 7.50 | −0.23 | −0.63 |
| 7.60 | −0.07 | −0.43 |
| 7.70 | 0.21 | −0.09 |
| 7.80 | 0.62 | 0.36 |
| 7.90 | 0.78 | 0.58 |
| 8.00 | 0.41 | 0.33 |

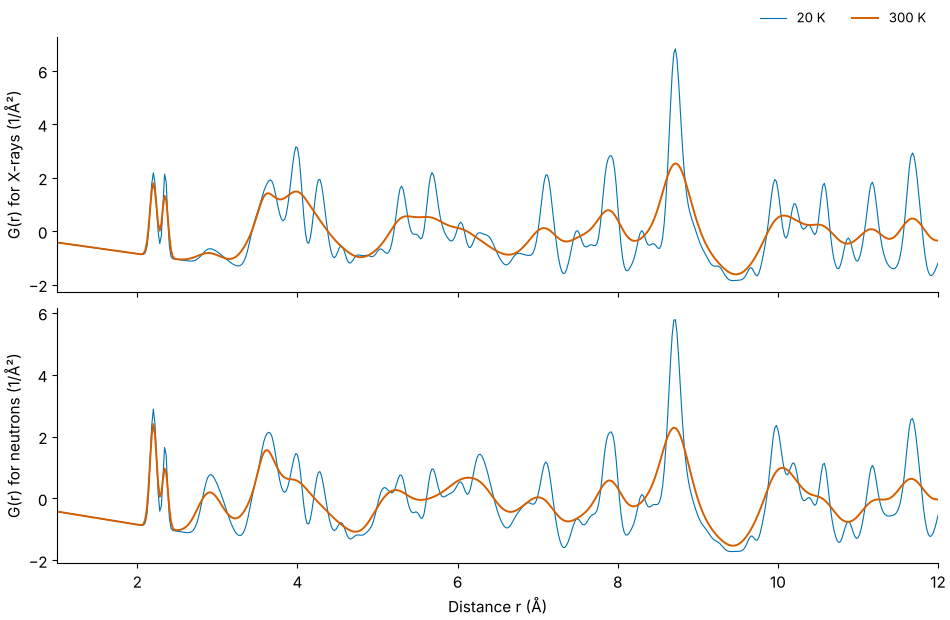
The reduced pair distribution function of S3 at 20 and 300 K, weighted for X-rays and for neutrons. The peaks' widths come from harmonic vibration alone, with no instrument's blur.

### Kinetic energies and isotopes

An atom's kinetic energy K is half of its share of every mode's energy, and its mean force constant is its mass times its mean square angular frequency. K exceeds the classical 3kT/2 by an amount that, when hot, goes as the force constant over the mass, so among one element's sites the stiffest draws the heavy isotopes most. Modes too soft to count elsewhere are given their classical energy here. For a nominal isotope one unit heavier than the element's mean mass m, whether or not it has one, ln β = (K/kT − 3/2)/(m + 1), to first order in the mass. For the first site below at 300 K that is (40.803/25.852 − 1.5)/(19.00 + 1) = 3.92×10⁻³. Between two phases at equilibrium the difference of their 1000 ln β is the vibrational part of the fractionation, per thousand. In the heaviest elements the nucleus's size matters more.

| Element | Atoms | Nearest neighbour (Å) | K at 20 K (meV) | K at 300 K | K at 600 K | Force constant (N/m) | 1000 ln β at 300 K | At 600 K |
| --- | --- | --- | --- | --- | --- | --- | --- | --- |
| F | 2 | 2.862 | 15.013 | 40.803 | 78.578 | 31 | 3.92 | 0.99 |
| S | 2 | 2.207 | 21.653 | 43.835 | 80.187 | 136 | 5.92 | 1.54 |
| S | 2 | 2.197 | 21.250 | 43.817 | 80.183 | 136 | 5.90 | 1.54 |
| S | 2 | 2.200 | 20.291 | 43.579 | 80.061 | 129 | 5.62 | 1.47 |
| Cs | 1 | 2.862 | 6.712 | 39.209 | 77.772 | 46 | 0.12 | 0.03 |
| Cs | 1 | 3.112 | 5.690 | 39.069 | 77.702 | 31 | 0.08 | 0.02 |
| Cs | 1 | 3.031 | 5.896 | 39.095 | 77.715 | 33 | 0.09 | 0.02 |
| Cs | 1 | 2.931 | 5.728 | 39.086 | 77.711 | 33 | 0.09 | 0.02 |
| Cs | 1 | 2.873 | 6.518 | 39.189 | 77.762 | 43 | 0.12 | 0.03 |
| Cs | 1 | 2.995 | 5.996 | 39.099 | 77.717 | 34 | 0.09 | 0.02 |
| Re | 2 | 2.197 | 15.819 | 42.076 | 79.265 | 511 | 0.68 | 0.18 |

## Limits

As a test, six supercells were drawn from the harmonic phonons' own distribution of displacements, with zero-point motion. This is the rms force that the harmonic constants miss in them, as a share of the whole, at the first of 100, 300 and 600 K where it passes 40%. The test's supercell is smaller than the phonons', and has harmonic constants of its own. A large share need not shift an element's mean frequency much.

| T (K) | All atoms of S3 | F | S | Cs | Re |
| --- | --- | --- | --- | --- | --- |
| 300 | 27% | 45% | 27% | 39% | 20% |
| 600 | 41% | 67% | 39% | 57% | 25% |

The motion is harmonic, so the peaks are symmetric. These values have no error bar of their own. In S3 41% of the rms force at 600 K isn't harmonic, so its values at that temperature and above are rough. For F in S3 45% of the rms force isn't harmonic at 300 K, so that element's motion is rough from there. No separate long-range electric term is added to the phonons, so the splitting of longitudinal from transverse optical modes is missing at Γ and rough near it.
